# Isotope shifts of the vibrations: Cs6SrCaEuHg2PbCl18, polymorph F1

The nominal charges in Cs6SrCaEuHg2PbCl18 are Cs +1, Sr +2, Ca +2, Eu +2, Hg +2, Pb +2 and Cl -1.

## Ordering F1-1 (Pba2)

It stands for 63% of the polymorph at 300 K. Its modes are its own, so what follows isn't averaged with other orderings.

The modes are from r²SCAN+rVV10 with a Hubbard U of 6.97 eV on Eu, in our DFT code. The log of the vibrations tells of the spins and the U.

Changing an isotope changes the masses and leaves the force constants alone, so the shifts show which atoms each line belongs to. The dynamical matrix was built again from the force constants that were calculated for the vibrations at Γ, with each of the elements below in turn given another mass, and modes were paired by the overlap of their eigenvectors. A star marks a pair whose squared overlap is under 0.7, where the new mass mixes neighbouring modes and the shift means little. The masses are physical constants.

| Element | Usual mass (amu) | Substituted mass (amu) |
| --- | --- | --- |
| Cl | 35.450 | 36.966 |
| Ca | 40.078 | 43.955 |
| Sr | 87.620 | 85.909 |

| cm⁻¹ | Symmetry | Cl's share (%), and shift with ³⁷Cl (cm⁻¹) | Ca's share (%), and shift with ⁴⁴Ca (cm⁻¹) | Sr's share (%), and shift with ⁸⁶Sr (cm⁻¹) |
| --- | --- | --- | --- | --- |
| 12.4 | B1 | 24, -0.06 | 0, 0.00 | 2, 0.00 |
| 12.5 | B2 | 24, -0.06 | 0, 0.00 | 2, 0.00 |
| 14.6 | B1 | 27, -0.08 | 4, -0.03 | 3, 0.00 |
| 14.7 | B2 | 27, -0.08 | 4, -0.03 | 3, 0.00 |
| 25.5 | B1 | 22, -0.12 | 1, -0.01 | 0, 0.00 |
| 25.5 | B2 | 22, -0.12 | 1, -0.01 | 0, 0.00 |
| 26.6 | B1 | 43, -0.25 | 0, 0.00 | 6, 0.02 |
| 26.6 | B2 | 42, -0.24 | 0, 0.00 | 6, 0.02 |
| 28.2 | B1 | 52, -0.30 | 0, 0.00 | 2, 0.01 |
| 28.3 | B2 | 53, -0.31 | 0, 0.00 | 2, 0.01 |
| 30.8 | B1 | 31, -0.21 | 0, 0.00 | 6, 0.02 |
| 30.8 | B2 | 31, -0.20 | 0, 0.00 | 6, 0.02 |
| 33.4 | B1 | 35, -0.26 | 0, 0.00 | 0, 0.00 |
| 33.5 | B2 | 35, -0.26 | 0, 0.00 | 0, 0.00 |
| 34.8 | B2 | 17, -0.13 | 0, 0.00 | 2, 0.01 |
| 34.8 | B1 | 17, -0.13 | 0, 0.00 | 2, 0.01 |
| 35.0 | A1 | 25, -0.18 | 0, -0.01 | 1, 0.00 |
| 35.7 | B1 | 7, -0.05 | 0, 0.00 | 0, 0.00 |
| 35.7 | B2 | 7, -0.05 | 0, 0.00 | 0, 0.00 |
| 35.7 | A1 | 26, -0.20 | 1, -0.02 | 3, 0.01 |
| 36.2 | A2 | 25, -0.19 | 0, 0.00 | 0, 0.00 |
| 36.6 | A2 | 22, -0.18 | 0, 0.00 | 0, 0.00 |
| 36.6 | B2 | 7, -0.05 | 0, 0.00 | 1, 0.00 |
| 36.6 | B1 | 7, -0.05 | 0, 0.00 | 1, 0.00 |
| 37.0 | B2 | 6, -0.05 | 0, 0.00 | 0, 0.00 |
| 37.0 | B1 | 6, -0.05 | 0, 0.00 | 0, 0.00 |
| 37.4 | A2 | 24, -0.19 | 0, 0.00 | 0, 0.00 |
| 38.5 | B1 | 49, -0.40 | 0, -0.01 | 0, 0.00 |
| 38.6 | B2 | 49, -0.40 | 0, -0.01 | 0, 0.00 |
| 39.5 | B1 | 40, -0.33 | 0, 0.00 | 1, 0.00 |
| 39.5 | B2 | 40, -0.33 | 0, 0.00 | 1, 0.00 |
| 41.0 | A1 | 98, -0.83 | 0, 0.00 | 0, 0.00 |
| 41.4 | B1 | 8, -0.07 | 0, 0.00 | 0, 0.00 |
| 41.4 | B2 | 8, -0.07 | 0, 0.00 | 0, 0.00 |
| 43.6 | A2 | 9, -0.09 | 1, -0.02 | 3, 0.01 |
| 46.3 | B1 | 11, -0.11 | 1, -0.02 | 0, 0.00 |
| 46.3 | B2 | 11, -0.11 | 1, -0.02 | 0, 0.00 |
| 48.0 | B2 | 25, -0.24 | 0, 0.00 | 0, 0.00 |
| 48.0 | B1 | 25, -0.24 | 0, 0.00 | 0, 0.00 |
| 49.2 | B2 | 38, -0.38 | 1, -0.02 | 3, 0.01 |
| 49.2 | B1 | 38, -0.38 | 1, -0.02 | 3, 0.01 |
| 51.5 | B2 | 21, -0.25 | 0, 0.00 | 22, 0.10 |
| 51.5 | B1 | 21, -0.24 | 0, 0.00 | 22, 0.10 |
| 51.6 | A1 | 10, -0.05 | 0, -0.01 | 1, 0.00 |
| 51.7 | B2 | 36, -0.36 | 0, 0.00 | 4, 0.04 |
| 51.7 | B1 | 36, -0.36 | 0, 0.00 | 4, 0.04 |
| 51.9 | A1 | 98, -1.08 | 0, 0.00 | 0, 0.00 |
| 52.6 | A1 | 99, -1.11 | 0, 0.00 | 0, 0.00 |
| 54.3 | A2 | 1, -0.01 | 0, 0.00 | 0, 0.00 |
| 54.7 | A2 | 1, -0.01 | 0, 0.00 | 0, 0.00 |
| 54.7 | A1 | 15, -0.17 | 0, 0.00 | 1, 0.00 |
| 55.2 | A1 | 17, -0.20 | 0, 0.00 | 0, 0.00 |
| 55.5 | A2 | 2, -0.02 | 0, 0.00 | 0, 0.00 |
| 55.9 | B2 | 64, -0.75 | 12, -0.33 | 2, 0.01 |
| 55.9 | B1 | 64, -0.75 | 12, -0.33 | 2, 0.01 |
| 61.5 | B2 | 79, -1.01 | 1, -0.03 | 0, 0.00 |
| 61.5 | B1 | 79, -1.01 | 1, -0.03 | 0, 0.00 |
| 62.4 | A1 | 7, -0.10 | 0, 0.00 | 0, 0.00 |
| 63.5 | B2 | 90, -1.18 | 0, 0.00 | 0, 0.00 |
| 63.6 | B1 | 89, -1.18 | 0, 0.00 | 0, 0.00 |
| 63.8 | A1 | 8, -0.12* | 0, 0.00 | 2, 0.01 |
| 64.0 | A2 | 14, -0.20 | 1, -0.02 | 1, 0.01 |
| 64.3 | B2 | 53, -0.71 | 0, 0.00 | 1, 0.01 |
| 64.3 | B1 | 53, -0.71 | 0, 0.00 | 1, 0.01 |
| 64.9 | A1 | 100, -1.38 | 0, 0.00 | 0, 0.00 |
| 65.2 | A1 | 99, -1.30 | 0, 0.00 | 0, 0.00 |
| 65.8 | B2 | 79, -1.07 | 0, -0.01 | 1, 0.01 |
| 65.8 | B1 | 79, -1.07 | 0, -0.01 | 1, 0.01 |
| 67.3 | B2 | 88, -1.23 | 0, 0.00 | 1, 0.01 |
| 67.3 | B1 | 88, -1.23 | 0, 0.00 | 1, 0.01 |
| 69.9 | A2 | 39, -0.59 | 3, -0.11 | 15, 0.10 |
| 71.8 | A1 | 14, -0.21 | 3, -0.12 | 5, 0.04 |
| 72.8 | B1 | 79, -1.21 | 1, -0.02 | 0, 0.00 |
| 72.8 | B2 | 79, -1.21 | 1, -0.02 | 0, 0.00 |
| 74.0 | B2 | 95, -1.46 | 0, 0.00 | 1, 0.00 |
| 74.0 | B1 | 95, -1.46 | 0, 0.00 | 1, 0.00 |
| 74.0 | B2 | 92, -1.40 | 0, -0.01 | 0, 0.00 |
| 74.1 | B1 | 92, -1.41 | 0, -0.01 | 0, 0.00 |
| 75.7 | B2 | 96, -1.51 | 0, 0.00 | 0, 0.00 |
| 75.7 | B1 | 96, -1.51 | 0, 0.00 | 0, 0.00 |
| 76.1 | B2 | 92, -1.45 | 2, -0.09 | 0, 0.00 |
| 76.1 | B1 | 92, -1.45 | 2, -0.09 | 0, 0.00 |
| 78.5 | B2 | 69, -1.12 | 0, 0.00 | 6, 0.05 |
| 78.5 | B1 | 69, -1.12 | 0, 0.00 | 6, 0.05 |
| 82.3 | A1 | 42, -0.74 | 3, -0.11 | 1, 0.01 |
| 83.9 | A2 | 48, -0.82 | 0, -0.01 | 1, 0.01 |
| 84.0 | A2 | 99, -1.72 | 0, 0.00 | 0, 0.00 |
| 84.5 | B1 | 65, -1.17 | 0, -0.01 | 15, 0.13 |
| 84.5 | B2 | 66, -1.17 | 0, -0.01 | 16, 0.13 |
| 89.4 | B2 | 93, -1.76 | 0, 0.00 | 0, 0.00 |
| 89.4 | B1 | 93, -1.76 | 0, 0.00 | 0, 0.00 |
| 89.5 | A2 | 78, -1.45 | 0, 0.00 | 0, 0.00 |
| 89.9 | A2 | 77, -1.43 | 0, 0.00 | 0, 0.00 |
| 90.2 | A2 | 79, -1.47 | 0, 0.00 | 0, 0.00 |
| 90.4 | B2 | 88, -1.70 | 0, 0.00 | 0, 0.00 |
| 90.5 | B1 | 91, -1.72 | 0, 0.00 | 0, 0.00 |
| 90.6 | B1 | 85, -1.69 | 0, 0.00 | 0, 0.00 |
| 90.6 | B2 | 92, -1.72 | 0, 0.00 | 0, 0.00 |
| 90.9 | B1 | 33, -0.58 | 0, 0.00 | 0, 0.00 |
| 90.9 | B2 | 29, -0.58 | 0, 0.00 | 0, 0.00 |
| 91.0 | A1 | 48, -0.92 | 0, 0.00 | 2, 0.02 |
| 92.3 | B1 | 18, -0.33 | 0, 0.00 | 1, 0.00 |
| 92.3 | B2 | 19, -0.34 | 0, 0.00 | 1, 0.00 |
| 93.5 | A2 | 99, -1.92 | 0, 0.00 | 0, 0.00 |
| 93.6 | A2 | 98, -1.89 | 0, 0.00 | 0, 0.00 |
| 95.4 | B1 | 82, -1.49 | 0, 0.00 | 0, 0.00 |
| 95.4 | B2 | 81, -1.48 | 0, 0.00 | 0, 0.00 |
| 95.9 | A2 | 18, -0.33 | 2, -0.08 | 0, 0.00 |
| 97.5 | B1 | 96, -1.92 | 0, -0.01 | 0, 0.00 |
| 97.5 | B2 | 96, -1.92 | 0, -0.01 | 0, 0.00 |
| 99.1 | A1 | 60, -1.26 | 4, -0.20 | 21, 0.20 |
| 102.9 | A1 | 85, -1.83 | 3, -0.15 | 8, 0.08 |
| 105.8 | A1 | 93, -2.05 | 0, -0.02 | 0, 0.00 |
| 106.0 | A1 | 89, -1.93 | 1, -0.04 | 2, 0.02 |
| 107.4 | A1 | 90, -1.99 | 1, -0.05 | 1, 0.01 |
| 108.2 | A2 | 18, -0.43 | 6, -0.30 | 50, 0.54 |
| 109.5 | B1 | 99, -2.26 | 0, 0.00 | 0, 0.00 |
| 109.6 | B2 | 99, -2.26 | 0, 0.00 | 0, 0.00 |
| 109.8 | B2 | 64, -1.47 | 35, -1.79 | 0, 0.00 |
| 109.8 | B1 | 64, -1.47 | 35, -1.79 | 0, 0.00 |
| 110.2 | B1 | 75, -2.00 | 0, 0.00 | 0, 0.00 |
| 110.3 | B2 | 75, -2.00 | 0, 0.00 | 0, 0.00 |
| 110.6 | A1 | 64, -1.46 | 0, -0.01 | 0, 0.00 |
| 111.3 | B1 | 84, -2.25* | 0, 0.00 | 0, 0.00 |
| 111.3 | B2 | 86, -2.25* | 0, 0.00 | 0, 0.00 |
| 111.3 | B1 | 76, -1.15* | 0, 0.00 | 0, 0.00 |
| 111.3 | B2 | 73, -1.14* | 0, 0.00 | 0, 0.00 |
| 122.4 | A2 | 99, -2.51 | 0, 0.00 | 0, 0.00 |
| 123.3 | A2 | 98, -2.51 | 0, 0.00 | 0, 0.00 |
| 123.5 | B2 | 82, -2.09 | 0, 0.00 | 0, 0.00 |
| 123.5 | B1 | 82, -2.09 | 0, 0.00 | 0, 0.00 |
| 123.6 | A2 | 98, -2.51 | 0, 0.00 | 0, 0.00 |
| 125.6 | A1 | 80, -2.07 | 0, 0.00 | 0, 0.00 |
| 126.4 | A1 | 83, -2.16 | 0, 0.00 | 1, 0.01 |
| 131.3 | A2 | 100, -2.72 | 0, 0.00 | 0, 0.00 |
| 133.1 | B1 | 27, -0.74 | 0, 0.00 | 0, 0.00 |
| 133.1 | B2 | 27, -0.74 | 0, 0.00 | 0, 0.00 |
| 133.8 | A1 | 67, -1.83 | 1, -0.09 | 20, 0.26 |
| 134.4 | A2 | 100, -2.78 | 0, 0.00 | 0, 0.00 |
| 135.3 | A2 | 100, -2.80 | 0, 0.00 | 0, 0.00 |
| 142.8 | A2 | 94, -2.77 | 1, -0.06 | 2, 0.03 |
| 166.1 | A2 | 31, -1.10 | 41, -3.21 | 21, 0.34 |
| 166.5 | B1 | 15, -0.50 | 0, 0.00 | 85, 1.41 |
| 166.5 | B2 | 15, -0.50 | 0, 0.00 | 85, 1.41 |
| 176.0 | A1 | 46, -1.69 | 32, -2.66 | 16, 0.28 |
| 207.3 | B2 | 96, -4.11 | 0, 0.00 | 0, 0.00 |
| 207.3 | B1 | 96, -4.11 | 0, 0.00 | 0, 0.00 |
| 207.3 | B2 | 96, -4.11 | 0, 0.00 | 0, 0.00 |
| 207.3 | B1 | 96, -4.11 | 0, 0.00 | 0, 0.00 |
| 214.6 | A1 | 100, -4.45 | 0, 0.00 | 0, 0.00 |
| 216.8 | A1 | 100, -4.49 | 0, 0.00 | 0, 0.00 |
| 217.5 | A1 | 100, -4.51 | 0, 0.00 | 0, 0.00 |
| 218.0 | A2 | 96, -4.33 | 0, 0.00 | 1, 0.03 |
| 221.7 | A2 | 92, -4.22 | 0, -0.01 | 2, 0.05 |
| 222.1 | A1 | 100, -4.60 | 0, 0.00 | 0, 0.00 |
| 224.6 | A1 | 87, -4.02 | 4, -0.38 | 0, 0.00 |
| 225.6 | B2 | 85, -3.95 | 0, 0.00 | 0, 0.00 |
| 225.6 | B1 | 85, -3.95 | 0, 0.00 | 0, 0.00 |
| 228.7 | A2 | 94, -4.44 | 0, -0.01 | 1, 0.02 |
| 232.0 | B1 | 1, -0.03 | 99, -10.36 | 0, 0.00 |
| 232.0 | B2 | 1, -0.03 | 99, -10.36 | 0, 0.00 |
| 239.8 | A1 | 98, -4.86 | 0, -0.02 | 0, 0.01 |
| 241.3 | B2 | 75, -3.72 | 0, 0.00 | 25, 0.61 |
| 241.3 | B1 | 75, -3.72 | 0, 0.00 | 25, 0.61 |
| 242.8 | A1 | 92, -4.63 | 1, -0.08 | 2, 0.05 |
| 246.0 | A2 | 89, -4.55 | 10, -1.30 | 0, 0.00 |
| 252.5 | A2 | 99, -5.20 | 0, -0.04 | 0, 0.00 |
| 254.0 | A1 | 93, -4.87 | 0, 0.00 | 4, 0.11 |
| 259.4 | A2 | 97, -5.23 | 0, -0.02 | 0, 0.00 |
| 263.4 | A2 | 95, -5.23 | 3, -0.51 | 1, 0.01 |
| 264.0 | A1 | 86, -4.71 | 0, 0.00 | 4, 0.12 |
| 265.9 | A2 | 99, -5.47 | 0, 0.00 | 0, 0.01 |
| 271.8 | A2 | 99, -5.56 | 0, 0.07 | 1, 0.02 |
| 272.9 | B2 | 61, -3.42 | 39, -4.71 | 0, 0.00 |
| 272.9 | B1 | 61, -3.42 | 39, -4.72 | 0, 0.00 |
| 274.2 | A2 | 68, -3.78 | 31, -3.50 | 0, 0.00 |
| 293.8 | A1 | 56, -3.35 | 43, -5.45 | 0, 0.00 |

For a small change of mass, or a mode that the element dominates, and unless the mode mixes with a near one of its own symmetry, a shift is close to ω[√(1 − s(1 − m/m′)) − 1], where m and m′ are the two masses and s is the element's share of the kinetic energy. That is exact for a diatomic molecule, and for any mode to first order in the change of mass. For the mode at 232 cm⁻¹ (B2) with ⁴⁴Ca that is 232.0 × [√(1 − 0.990 × 0.0882) − 1] = -10.36 cm⁻¹, against -10.36 from the whole matrix. The shifts are harmonic, and leave out the change of volume and the disorder of a mixture of isotopes.

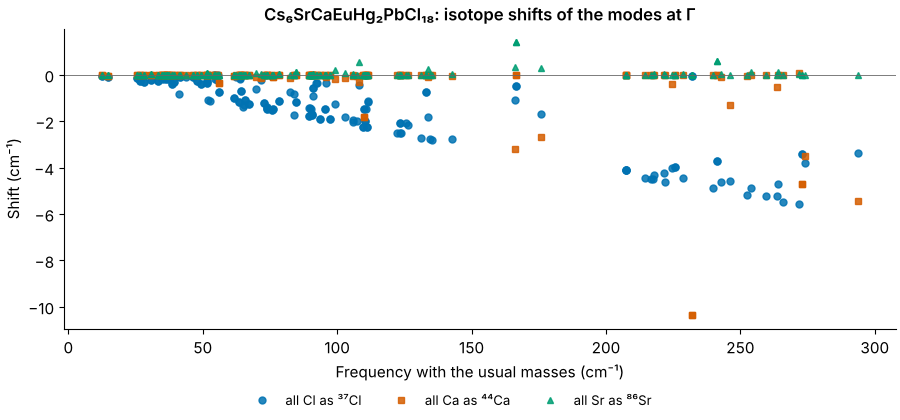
How far each real mode at Γ of ordering F1-1 (Pba2) moves when all atoms of one element are given another isotope's mass.

## Ordering F1-441 (P1)

It stands for 34% of the polymorph at 300 K. Its modes are its own, so what follows isn't averaged with other orderings.

The modes are from r²SCAN+rVV10 with a Hubbard U of 6.97 eV on Eu, in our DFT code. The log of the vibrations tells of the spins and the U.

Changing an isotope changes the masses and leaves the force constants alone, so the shifts show which atoms each line belongs to. The dynamical matrix was built again from the force constants that were calculated for the vibrations at Γ, with each of the elements below in turn given another mass, and modes were paired by the overlap of their eigenvectors. A star marks a pair whose squared overlap is under 0.7, where the new mass mixes neighbouring modes and the shift means little. The masses are physical constants.

| Element | Usual mass (amu) | Substituted mass (amu) |
| --- | --- | --- |
| Cl | 35.450 | 36.966 |
| Ca | 40.078 | 43.955 |
| Sr | 87.620 | 85.909 |

| cm⁻¹ | Symmetry | Cl's share (%), and shift with ³⁷Cl (cm⁻¹) | Ca's share (%), and shift with ⁴⁴Ca (cm⁻¹) | Sr's share (%), and shift with ⁸⁶Sr (cm⁻¹) |
| --- | --- | --- | --- | --- |
| 10.2 | A | 28, -0.06 | 1, 0.00 | 1, 0.00 |
| 10.5 | A | 27, -0.06 | 1, 0.00 | 1, 0.00 |
| 12.9 | A | 26, -0.07 | 2, -0.01 | 5, 0.01 |
| 13.0 | A | 26, -0.07 | 2, -0.01 | 5, 0.01 |
| 14.8 | A | 33, -0.10 | 1, -0.01 | 2, 0.00 |
| 16.1 | A | 28, -0.10 | 1, 0.00 | 2, 0.00 |
| 21.3 | A | 24, -0.11 | 1, -0.01 | 1, 0.00 |
| 21.7 | A | 23, -0.11 | 1, -0.01 | 2, 0.00 |
| 23.5 | A | 30, -0.15 | 1, -0.01 | 4, 0.01 |
| 23.8 | A | 25, -0.13 | 1, -0.01 | 4, 0.01 |
| 25.8 | A | 29, -0.14* | 0, 0.00 | 1, 0.00 |
| 25.9 | A | 58, -0.33* | 0, 0.00 | 0, 0.00 |
| 26.3 | A | 64, -0.35 | 0, 0.00 | 0, 0.00 |
| 26.7 | A | 30, -0.17 | 0, 0.00 | 0, 0.00 |
| 29.3 | A | 24, -0.15 | 1, -0.02 | 1, 0.00 |
| 29.5 | A | 22, -0.14 | 1, -0.02 | 1, 0.00 |
| 31.6 | A | 35, -0.24 | 0, 0.00 | 1, 0.00 |
| 31.7 | A | 34, -0.23 | 0, -0.01 | 1, 0.00 |
| 32.2 | A | 34, -0.24 | 0, -0.01 | 1, 0.00 |
| 33.5 | A | 19, -0.14 | 1, -0.01 | 0, 0.00 |
| 34.0 | A | 28, -0.20 | 1, -0.01 | 2, 0.01 |
| 34.3 | A | 18, -0.13 | 0, 0.00 | 1, 0.00 |
| 35.2 | A | 16, -0.12 | 0, 0.00 | 1, 0.00 |
| 35.5 | A | 26, -0.20 | 0, 0.00 | 0, 0.00 |
| 36.0 | A | 9, -0.06 | 0, 0.00 | 1, 0.00 |
| 36.5 | A | 10, -0.08 | 0, 0.00 | 0, 0.00 |
| 36.8 | A | 99, -0.76 | 0, 0.00 | 0, 0.00 |
| 37.0 | A | 20, -0.16 | 0, -0.01 | 1, 0.00 |
| 37.5 | A | 12, -0.09 | 0, 0.00 | 0, 0.00 |
| 37.6 | A | 38, -0.31 | 0, -0.01 | 0, 0.00 |
| 38.6 | A | 6, -0.05 | 0, 0.00 | 0, 0.00 |
| 39.1 | A | 7, -0.05 | 0, 0.00 | 0, 0.00 |
| 39.8 | A | 98, -0.81 | 0, 0.00 | 0, 0.00 |
| 41.7 | A | 31, -0.28 | 0, 0.00 | 0, 0.00 |
| 41.9 | A | 27, -0.26 | 0, -0.01 | 0, 0.00 |
| 42.5 | A | 14, -0.13 | 2, -0.04 | 4, 0.02 |
| 43.1 | A | 10, -0.09 | 0, 0.00 | 0, 0.00 |
| 44.0 | A | 26, -0.22 | 0, -0.01 | 0, 0.00 |
| 44.4 | A | 31, -0.26 | 0, -0.01 | 1, 0.00 |
| 45.2 | A | 5, -0.05 | 0, 0.00 | 0, 0.00 |
| 46.1 | A | 42, -0.41 | 0, 0.00 | 1, 0.00 |
| 46.6 | A | 25, -0.25 | 0, -0.01 | 8, 0.04 |
| 46.9 | A | 20, -0.20 | 0, 0.00 | 11, 0.05 |
| 48.3 | A | 29, -0.30 | 2, -0.06 | 4, 0.02 |
| 48.5 | A | 25, -0.25 | 3, -0.07 | 1, 0.00 |
| 49.4 | A | 8, -0.08 | 0, -0.01 | 1, 0.01 |
| 50.5 | A | 46, -0.48 | 0, -0.01 | 1, 0.01 |
| 51.0 | A | 41, -0.42 | 1, -0.02 | 2, 0.01 |
| 52.3 | A | 12, -0.10 | 0, -0.01 | 0, 0.00 |
| 52.4 | A | 55, -0.63 | 2, -0.05 | 6, 0.03 |
| 52.8 | A | 57, -0.64 | 4, -0.09 | 9, 0.05 |
| 53.3 | A | 29, -0.35 | 0, 0.00 | 1, 0.00 |
| 54.2 | A | 47, -0.54 | 3, -0.08 | 8, 0.04 |
| 54.4 | A | 42, -0.48 | 4, -0.10 | 9, 0.05 |
| 55.7 | A | 74, -0.85 | 1, -0.01 | 0, 0.00 |
| 56.3 | A | 78, -0.91 | 1, -0.02 | 0, 0.00 |
| 57.5 | A | 9, 0.03* | 0, 0.00 | 0, 0.00 |
| 57.8 | A | 33, -0.66* | 1, -0.02 | 1, 0.01 |
| 58.8 | A | 94, -1.07 | 0, 0.00 | 0, 0.00 |
| 59.8 | A | 77, -0.95 | 1, -0.03 | 1, 0.01 |
| 60.0 | A | 25, -0.31 | 0, 0.00 | 0, 0.00 |
| 60.2 | A | 70, -0.88 | 1, -0.03 | 1, 0.00 |
| 60.7 | A | 66, -0.84 | 0, -0.01 | 0, 0.00 |
| 60.9 | A | 30, -0.33 | 0, -0.01 | 3, 0.02 |
| 61.3 | A | 65, -0.84 | 0, 0.00 | 0, 0.00 |
| 62.7 | A | 83, -1.08 | 1, -0.03 | 0, 0.00 |
| 64.2 | A | 82, -1.10 | 0, -0.01 | 1, 0.00 |
| 65.8 | A | 69, -0.95 | 0, 0.00 | 1, 0.01 |
| 67.2 | A | 81, -1.12 | 0, -0.01 | 0, 0.00 |
| 67.7 | A | 85, -1.19 | 0, 0.00 | 0, 0.00 |
| 68.3 | A | 80, -1.14 | 0, 0.00 | 0, 0.00 |
| 69.2 | A | 91, -1.31 | 0, -0.01 | 1, 0.01 |
| 69.3 | A | 19, -0.28 | 2, -0.07 | 1, 0.01 |
| 69.7 | A | 87, -1.27 | 0, -0.01 | 2, 0.02 |
| 70.5 | A | 79, -1.14 | 1, -0.03 | 1, 0.00 |
| 71.0 | A | 80, -1.22 | 1, -0.04 | 0, 0.00 |
| 71.2 | A | 90, -1.26 | 0, -0.01 | 0, 0.00 |
| 71.5 | A | 22, -0.32 | 1, -0.03 | 16, 0.11 |
| 72.1 | A | 89, -1.33 | 0, -0.01 | 2, 0.01 |
| 74.6 | A | 79, -1.22 | 1, -0.03 | 6, 0.04 |
| 74.8 | A | 82, -1.26 | 1, -0.03 | 5, 0.04 |
| 75.7 | A | 67, -1.05 | 0, -0.02 | 2, 0.02 |
| 78.1 | A | 67, -1.26* | 0, -0.01 | 1, 0.00 |
| 78.2 | A | 74, -1.02* | 0, -0.01 | 1, 0.01 |
| 81.0 | A | 72, -1.23 | 1, -0.03 | 9, 0.07 |
| 81.5 | A | 68, -1.15 | 1, -0.05 | 10, 0.08 |
| 82.4 | A | 82, -1.40 | 1, -0.03 | 3, 0.02 |
| 84.2 | A | 40, -0.73 | 1, -0.06 | 3, 0.02 |
| 85.6 | A | 79, -1.47 | 0, 0.00 | 0, 0.00 |
| 85.7 | A | 82, -1.45 | 0, 0.00 | 0, 0.00 |
| 86.7 | A | 76, -1.33 | 0, -0.01 | 0, 0.00 |
| 88.1 | A | 64, -1.12 | 0, -0.02 | 0, 0.00 |
| 88.2 | A | 92, -1.71 | 0, 0.00 | 0, 0.00 |
| 89.4 | A | 74, -1.37 | 2, -0.10 | 0, 0.00 |
| 89.7 | A | 69, -1.29 | 2, -0.08 | 0, 0.00 |
| 90.3 | A | 83, -1.68 | 0, 0.00 | 2, 0.01 |
| 90.9 | A | 21, -0.40 | 0, -0.01 | 1, 0.01 |
| 91.0 | A | 66, -1.16 | 0, -0.01 | 1, 0.01 |
| 91.1 | A | 21, -0.43 | 0, -0.01 | 1, 0.01 |
| 91.8 | A | 84, -1.59 | 0, 0.00 | 0, 0.00 |
| 92.4 | A | 40, -0.84 | 1, -0.05 | 17, 0.13 |
| 92.9 | A | 47, -0.85 | 0, -0.01 | 7, 0.09 |
| 93.6 | A | 92, -1.71 | 0, 0.00 | 0, 0.00 |
| 94.9 | A | 91, -1.77 | 0, 0.00 | 0, 0.00 |
| 95.1 | A | 74, -1.45 | 0, 0.00 | 0, 0.00 |
| 95.8 | A | 75, -1.48 | 4, -0.17 | 12, 0.11 |
| 95.9 | A | 75, -1.48 | 4, -0.17 | 12, 0.11 |
| 98.9 | A | 94, -1.98 | 0, 0.00 | 0, 0.00 |
| 99.4 | A | 77, -1.58* | 0, 0.00 | 0, 0.00 |
| 99.5 | A | 91, -1.88 | 1, -0.04 | 4, 0.04 |
| 99.5 | A | 90, -1.84 | 1, -0.06 | 5, 0.05 |
| 99.8 | A | 94, -1.85* | 0, -0.01 | 1, 0.01 |
| 100.7 | A | 81, -1.71 | 3, -0.14 | 10, 0.09 |
| 101.6 | A | 97, -2.03 | 0, 0.00 | 0, 0.00 |
| 104.7 | A | 73, -1.61 | 2, -0.13 | 3, 0.03 |
| 106.0 | A | 76, -1.59 | 1, -0.06 | 8, 0.09 |
| 106.6 | A | 80, -1.74 | 0, -0.01 | 2, 0.02 |
| 106.9 | A | 97, -2.16 | 0, 0.00 | 0, 0.00 |
| 106.9 | A | 97, -2.16 | 0, 0.00 | 0, 0.00 |
| 107.6 | A | 97, -2.16 | 0, 0.00 | 0, 0.00 |
| 108.0 | A | 97, -2.18 | 0, 0.00 | 0, 0.00 |
| 111.4 | A | 99, -2.28 | 0, 0.00 | 0, 0.00 |
| 112.6 | A | 98, -2.30 | 0, 0.00 | 0, 0.00 |
| 113.2 | A | 36, -0.82 | 0, 0.00 | 0, 0.00 |
| 113.4 | A | 36, -0.86 | 0, 0.00 | 0, 0.00 |
| 114.6 | A | 66, -1.57 | 4, -0.25 | 3, 0.03 |
| 115.8 | A | 74, -1.74 | 3, -0.16 | 0, 0.01 |
| 120.7 | A | 84, -2.10 | 1, -0.03 | 1, 0.01 |
| 121.0 | A | 98, -2.47 | 0, 0.00 | 0, 0.00 |
| 122.2 | A | 99, -2.51 | 0, 0.00 | 0, 0.00 |
| 123.0 | A | 100, -2.54 | 0, 0.00 | 0, 0.00 |
| 124.7 | A | 66, -1.73 | 3, -0.17 | 10, 0.12 |
| 130.9 | A | 95, -2.66 | 0, 0.00 | 0, 0.00 |
| 131.1 | A | 87, -2.29 | 0, 0.00 | 0, 0.00 |
| 131.5 | A | 83, -2.26 | 0, 0.00 | 0, 0.00 |
| 134.0 | A | 100, -2.77 | 0, 0.00 | 0, 0.00 |
| 138.2 | A | 34, -1.00 | 7, -0.52 | 54, 0.73 |
| 145.9 | A | 75, -2.24 | 11, -0.79 | 4, 0.06 |
| 150.0 | A | 22, -0.68 | 0, 0.00 | 45, 0.67 |
| 150.3 | A | 22, -0.69 | 0, 0.00 | 45, 0.67 |
| 159.5 | A | 59, -1.96 | 23, -1.79 | 9, 0.15 |
| 164.4 | A | 68, -2.31 | 22, -1.67 | 0, 0.00 |
| 177.1 | A | 34, -1.27 | 40, -3.36 | 0, 0.00 |
| 177.6 | A | 34, -1.27 | 40, -3.38 | 0, 0.00 |
| 187.5 | A | 89, -3.47 | 7, -0.64 | 1, 0.03 |
| 196.3 | A | 83, -3.36 | 11, -0.94 | 1, 0.02 |
| 198.8 | A | 20, -0.86 | 38, -3.63 | 41, 0.82 |
| 199.3 | A | 20, -0.86 | 38, -3.64 | 41, 0.82 |
| 206.6 | A | 96, -4.09 | 0, 0.00 | 0, 0.00 |
| 207.3 | A | 95, -4.10 | 0, 0.00 | 0, 0.00 |
| 211.0 | A | 93, -4.06 | 1, -0.12 | 1, 0.03 |
| 218.1 | A | 80, -3.62 | 11, -1.21 | 6, 0.13 |
| 219.6 | A | 100, -4.55 | 0, 0.00 | 0, 0.00 |
| 219.8 | A | 100, -4.55 | 0, 0.00 | 0, 0.00 |
| 221.2 | A | 100, -4.58 | 0, 0.00 | 0, 0.00 |
| 225.6 | A | 100, -4.67 | 0, 0.00 | 0, 0.00 |
| 227.6 | A | 77, -3.67 | 16, -1.72 | 5, 0.11 |
| 233.2 | A | 85, -4.09 | 10, -0.87 | 0, 0.00 |
| 235.6 | A | 78, -3.78 | 0, 0.00 | 17, 0.40 |
| 236.1 | A | 78, -3.79 | 0, 0.00 | 17, 0.40 |
| 242.0 | A | 94, -4.70 | 3, -0.34 | 2, 0.04 |
| 245.6 | A | 93, -4.73 | 2, -0.25 | 0, 0.01 |
| 246.6 | A | 90, -4.58 | 1, -0.10 | 6, 0.15 |
| 255.9 | A | 98, -5.21 | 1, -0.07 | 1, 0.02 |
| 260.8 | A | 82, -4.44 | 2, 0.02 | 0, 0.00 |
| 261.4 | A | 54, -2.86 | 44, -5.16 | 0, 0.00 |
| 261.6 | A | 96, -5.19 | 2, -0.25 | 1, 0.01 |
| 261.9 | A | 61, -2.84 | 38, -5.11 | 0, 0.00 |
| 262.0 | A | 91, -5.36 | 8, -0.08 | 0, 0.00 |
| 265.4 | A | 94, -5.20 | 4, -0.61 | 0, 0.00 |
| 266.8 | A | 86, -4.78 | 7, -0.70 | 2, 0.06 |
| 267.9 | A | 99, -5.42 | 1, -0.06 | 0, 0.01 |
| 271.8 | A | 72, -4.01 | 22, -2.46 | 3, 0.09 |
| 275.2 | A | 55, -3.10 | 42, -4.95 | 3, 0.08 |
| 275.8 | A | 81, -4.60 | 0, 0.00 | 0, 0.00 |
| 276.1 | A | 55, -3.11 | 42, -4.97 | 3, 0.08 |
| 283.0 | A | 93, -5.42 | 6, -0.55 | 0, 0.00 |

For a small change of mass, or a mode that the element dominates, and unless the mode mixes with a near one of its own symmetry, a shift is close to ω[√(1 − s(1 − m/m′)) − 1], where m and m′ are the two masses and s is the element's share of the kinetic energy. That is exact for a diatomic molecule, and for any mode to first order in the change of mass. For the mode at 283 cm⁻¹ (A) with ³⁷Cl that is 283.0 × [√(1 − 0.934 × 0.0410) − 1] = -5.47 cm⁻¹, against -5.42 from the whole matrix. The shifts are harmonic, and leave out the change of volume and the disorder of a mixture of isotopes.

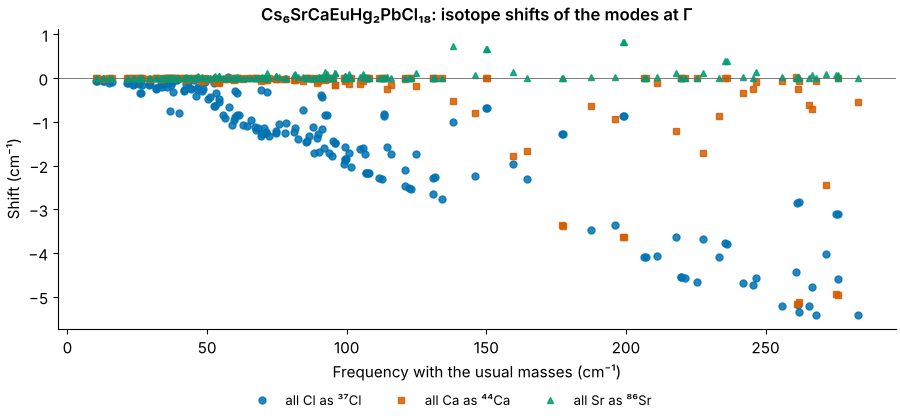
How far each real mode at Γ of ordering F1-441 (P1) moves when all atoms of one element are given another isotope's mass.
